# The electronic properties of each polymorph of NiH2BrN

The nominal charges in NiH2BrN are Ni +2, H +1, Br -1 and N -3. A search with a learned interatomic potential found its low states, of which a few were chosen to stand for the rest. The states were relaxed in DFT (VASP 6.6.1, r²SCAN+rVV10, PAW, a cutoff of 600 eV, no spin-orbit coupling and no U), keeping their symmetry. They were picked by the potential's energies, as the lowest states of the close polymorphs and of some unlike ones, so some low states are left out. The relaxations used a coarser k-mesh than the final energies and bands. Spins started parallel, so other magnetic orders weren't tried here. A structure is given by its space group, its conventional cell in Å and degrees, and one atom of each site, with its Wyckoff position and fractional coordinates. Wave vectors and meshes refer to the primitive cell that was calculated, which isn't always the one printed. An atom's neighbours are those within 1.2 times the distance of its nearest, with each distance scaled by the two atoms' covalent radii, and any within the sum of those radii.

## Each polymorph's properties

The polymorphs' properties are for static structures, with no thermal expansion and no shift of the gap by vibrations.

Polymorph S2, which is taken as one ordered structure:
volume: 12.47 Å³/atom
r²SCAN+rVV10 gap: 1.032 eV
r²SCAN+rVV10 direct gap: 1.125 eV
net moment: 0.200 μB/atom
mean inverse hole mass: 0.09 per electron mass
mean inverse electron mass: 0.37 per electron mass

Polymorph S1, which is taken as one ordered structure:
volume: 12.59 Å³/atom
r²SCAN+rVV10 gap: 0.976 eV
r²SCAN+rVV10 direct gap: 1.064 eV
net moment: 0.200 μB/atom
mean inverse hole mass: 0.10 per electron mass
mean inverse electron mass: 0.39 per electron mass

Polymorph S6, which is taken as one ordered structure:
volume: 12.61 Å³/atom
r²SCAN+rVV10 gap: 0.697 eV
r²SCAN+rVV10 direct gap: 0.891 eV
net moment: 0.200 μB/atom
mean inverse hole mass: 0.19 per electron mass
mean inverse electron mass: 0.35 per electron mass

Polymorph S3, which is taken as one ordered structure:
volume: 12.63 Å³/atom
r²SCAN+rVV10 gap: 0.732 eV
r²SCAN+rVV10 direct gap: 0.935 eV
net moment: 0.200 μB/atom
mean inverse hole mass: 0.19 per electron mass
mean inverse electron mass: 0.46 per electron mass

Polymorph S5, which is taken as one ordered structure:
volume: 12.61 Å³/atom
r²SCAN+rVV10 gap: 0.688 eV
r²SCAN+rVV10 direct gap: 0.890 eV
net moment: 0.200 μB/atom
mean inverse hole mass: 0.20 per electron mass
mean inverse electron mass: 0.34 per electron mass

Polymorph S9, which is taken as one ordered structure:
volume: 12.61 Å³/atom
r²SCAN+rVV10 gap: 0.761 eV
r²SCAN+rVV10 direct gap: 0.973 eV
net moment: 0.200 μB/atom
mean inverse hole mass: 0.19 per electron mass
mean inverse electron mass: 0.40 per electron mass

Polymorph S4, which is taken as one ordered structure:
volume: 12.66 Å³/atom
r²SCAN+rVV10 gap: 0.714 eV
r²SCAN+rVV10 direct gap: 0.915 eV
net moment: 0.200 μB/atom
mean inverse hole mass: 0.21 per electron mass
mean inverse electron mass: 0.43 per electron mass

Polymorph S10, which is taken as one ordered structure:
volume: 12.74 Å³/atom
r²SCAN+rVV10 gap: 0.853 eV
r²SCAN+rVV10 direct gap: 1.064 eV
net moment: 0.200 μB/atom
mean inverse hole mass: 0.18 per electron mass
mean inverse electron mass: 0.41 per electron mass

Polymorph S8, which is taken as one ordered structure:
volume: 12.79 Å³/atom
r²SCAN+rVV10 gap: 0.750 eV
r²SCAN+rVV10 direct gap: 0.952 eV
net moment: 0.200 μB/atom
mean inverse hole mass: 0.18 per electron mass
mean inverse electron mass: 0.34 per electron mass

Polymorph S53, which is taken as one ordered structure:
volume: 12.36 Å³/atom
r²SCAN+rVV10 gap: 0.642 eV
r²SCAN+rVV10 direct gap: 1.661 eV
net moment: 0.400 μB/atom
mean inverse hole mass: 0.88 per electron mass
mean inverse electron mass: 0.12 per electron mass

Polymorph S87, which is taken as one ordered structure:
volume: 12.73 Å³/atom
r²SCAN+rVV10 gap: 0.135 eV
r²SCAN+rVV10 direct gap: 1.620 eV
net moment: 0.400 μB/atom
mean inverse hole mass: 1.20 per electron mass
mean inverse electron mass: 0.50 per electron mass

Polymorph S19, which is taken as one ordered structure:
volume: 12.60 Å³/atom
r²SCAN+rVV10 gap: 0.801 eV
r²SCAN+rVV10 direct gap: 0.891 eV
gap in the hybrid: 2.505 eV
mean inverse hole mass: 0.42 per electron mass
mean inverse electron mass: 0.22 per electron mass
framework's ε∞: 7.12

Polymorph S14, which is taken as one ordered structure:
volume: 13.53 Å³/atom
r²SCAN+rVV10 gap: 0.981 eV
r²SCAN+rVV10 direct gap: 1.039 eV
gap in the hybrid: 2.854 eV
mean inverse hole mass: 0.29 per electron mass
mean inverse electron mass: 0.78 per electron mass

Polymorph S18, which is taken as one ordered structure, from its state S15:
volume: 13.54 Å³/atom
r²SCAN+rVV10 gap: 1.085 eV
r²SCAN+rVV10 direct gap: 1.192 eV
mean inverse hole mass: 0.20 per electron mass
mean inverse electron mass: 0.69 per electron mass

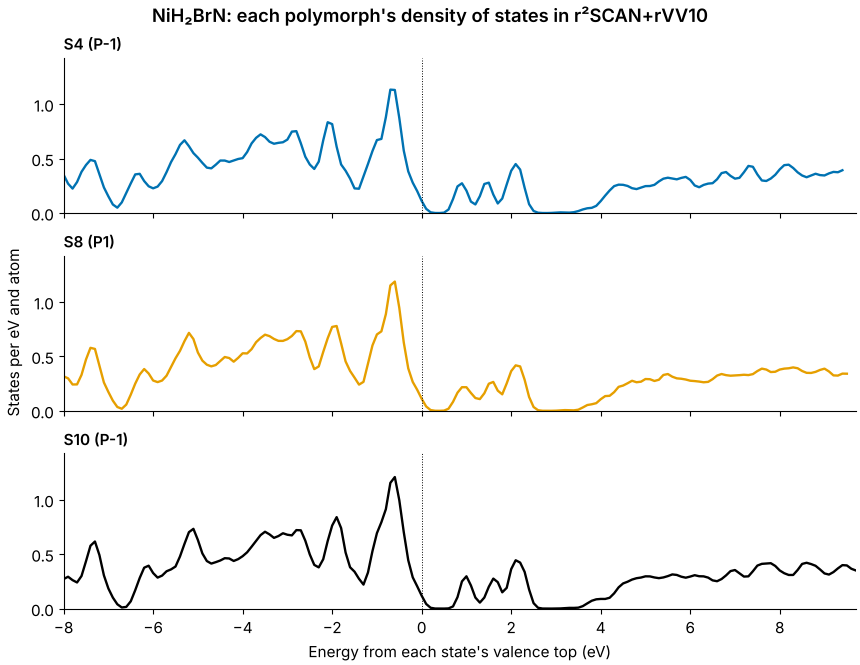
The density of states of S4, S8 and S10, the lowest 3 polymorphs in the potential at 300 K that have DFT. Each state's valence top is put at 0, and each is smeared by 0.1 eV.
